# The orderings of CrGaPRu3O9 on framework F1

The nominal charges in CrGaPRu3O9 are Cr +3, Ga +3, P +3, Ru +3 and O -2. This lists ways in which its elements can be arranged on one framework, each relaxed, atoms and cell together. These energies come from a learned interatomic potential, not from DFT, and are for static structures at zero pressure.

Framework F1 was taken from state S1. In its cell of 60 atoms, P, Cr and Ga share sites, which gives 34650 arrangements. With the shared sites taken as alike it has space group P-1, and 4 symmetry operations map the cell on itself. 1061 distinct ones were relaxed. A lattice cluster expansion proposed most of them, by importance sampling, but every energy is the potential's own.

The mean cell, in Å and degrees: a 7.046, b 8.694, c 10.659, α 71.4, β 102.1, γ 102.6
Its other atoms, in fractional coordinates:
Ru 0.973 0.825 0.970
Ru 0.028 0.175 0.031
Ru 0.811 0.174 0.800
Ru 0.189 0.828 0.200
Ru 0.822 0.142 0.320
Ru 0.178 0.856 0.682
Ru 0.472 0.825 0.470
Ru 0.528 0.175 0.530
Ru 0.313 0.173 0.300
Ru 0.688 0.827 0.701
Ru 0.323 0.144 0.820
Ru 0.678 0.855 0.181
O 0.992 0.634 0.470
O 0.246 0.637 0.732
O 0.112 0.559 0.285
O 0.718 0.726 0.562
O 0.952 0.748 0.800
O 0.371 0.557 0.532
O 0.764 0.366 0.275
O 0.985 0.361 0.515
O 0.284 0.279 0.439
O 0.885 0.441 0.718
O 0.633 0.443 0.461
O 0.048 0.249 0.202
O 0.847 0.916 0.349
O 0.144 0.085 0.646
O 0.934 0.925 0.108
O 0.067 0.075 0.893
O 0.782 0.085 0.631
O 0.219 0.915 0.367
O 0.503 0.635 0.978
O 0.748 0.633 0.231
O 0.611 0.562 0.786
O 0.219 0.726 0.061
O 0.452 0.747 0.300
O 0.869 0.557 0.035
O 0.264 0.366 0.775
O 0.499 0.364 0.024
O 0.781 0.275 0.940
O 0.391 0.441 0.218
O 0.129 0.444 0.964
O 0.548 0.251 0.701
O 0.353 0.919 0.851
O 0.648 0.081 0.149
O 0.433 0.926 0.607
O 0.566 0.074 0.393
O 0.282 0.085 0.131
O 0.719 0.915 0.869
The shared sites:
1 0.877 0.505 0.875
2 0.016 0.836 0.476
3 0.868 0.503 0.369
4 0.126 0.494 0.127
5 0.128 0.496 0.630
6 0.976 0.161 0.524
7 0.375 0.505 0.373
8 0.518 0.837 0.976
9 0.377 0.506 0.870
10 0.626 0.495 0.628
11 0.630 0.496 0.129
12 0.483 0.163 0.023

Each line gives the elements on the shared sites in that order, the space group before relaxing if it isn't P1, the number of arrangements that symmetry makes the same as this one, the relaxed volume in Å³/atom, and the energy in meV per atom above the lowest state of CrGaPRu3O9 that the search found. These are the 100 lowest of the 1061, in no order.

Cr P Cr Ga P Cr Cr P Ga Ga Ga P, ×4, 9.87, +48.2
Ga P Cr Cr Ga P Ga P Ga Cr Cr P, ×4, 9.98, +7.7
Cr P P Cr Cr P Ga Cr Ga Ga Ga P, ×4, 9.84, +61.2
Ga P Cr Ga P P Ga P Cr Ga Cr Cr, ×4, 9.84, +55.9
Ga P Cr Ga Cr P Cr P Ga Cr Ga P, P-1, ×2, 9.98, +8.1
Cr P Ga Ga Ga P Cr P Cr Cr Ga P, ×4, 9.98, +10.8
Ga Ga Cr Cr Ga P P P Ga Cr Cr P, ×4, 10.03, +65.4
Cr P Ga Ga Ga P Cr Cr Cr Ga P P, ×4, 9.85, +47.9
Ga P Cr Cr Ga P Ga P Cr Ga Cr P, ×4, 9.98, +4.3
Cr P Ga Cr Cr P Ga P Ga Ga Cr P, ×4, 9.98, +8.0
Cr P Ga Ga Cr P Ga P Cr Cr Ga P, P-1, ×2, 9.98, +6.7
Cr P Ga Ga Cr P Ga Cr Cr P Ga P, ×4, 9.95, +65.9
Cr P Ga Cr Cr P Ga P Cr Ga Ga P, ×4, 9.98, +7.1
Cr P Cr Ga Ga P Ga Ga Cr P Cr P, ×4, 10.01, +63.3
Cr P Cr Ga Cr P Ga P Cr Ga P Ga, ×4, 9.92, +34.3
Cr P Ga Cr Ga P Cr P Cr Ga Ga P, ×4, 9.98, +10.8
P P Cr Cr Cr P Ga Ga Cr Ga Ga P, ×4, 10.03, +63.3
Cr P Cr Ga Ga P Cr P P Ga Ga Cr, ×4, 9.91, +49.1
Ga P Cr Cr Ga P Ga P Cr Cr Ga P, ×2, 9.98, +8.5
Cr P Ga Cr Cr P Ga Cr Ga Ga P P, ×4, 9.85, +48.9
Cr P Cr Ga Cr P Ga P Ga Cr P Ga, ×4, 9.92, +38.7
P P Cr Ga Cr P Cr P Ga Ga Cr Ga, ×4, 10.02, +64.0
Cr P Ga Cr Ga P Cr P Ga Cr Ga P, P-1, ×1, 9.98, +13.2
Ga Ga P Cr Ga P Cr P Ga Cr Cr P, ×4, 9.91, +41.6
Cr P Cr Ga Ga P Ga P Cr Ga P Cr, ×4, 9.88, +45.5
Ga P P Ga Cr P Ga Ga Cr Cr Cr P, ×4, 9.91, +57.1
Ga P Cr Ga Cr Ga Ga P Cr P Cr P, ×4, 10.00, +63.0
Ga P Ga Cr Cr Ga Cr P Cr P Ga P, ×4, 10.03, +65.8
Cr Ga P Cr Cr P Ga P Ga Ga Cr P, ×4, 9.92, +37.8
Cr Ga P Ga Cr P Ga P Cr Cr Ga P, ×4, 9.91, +36.4
Ga Ga Ga Cr P P Cr P Cr Cr Ga P, ×4, 9.90, +46.7
Ga P Cr Cr P Cr Cr P Ga Ga Ga P, ×4, 9.87, +47.6
Cr P P Ga Cr P Ga Ga Cr Ga Cr P, ×4, 9.91, +58.0
Ga P Cr Cr Ga P Ga P P Cr Cr Ga, ×4, 9.90, +43.5
Ga P Ga Ga Ga P Cr P Cr Cr Cr P, P-1, ×2, 9.98, +8.0
Cr Ga Ga Cr Cr P Ga P Cr Ga P P, ×4, 9.92, +58.1
Ga P Cr Ga Cr P Cr Ga Cr Ga P P, ×4, 9.90, +40.9
Cr P Cr Cr Ga P Ga P Ga Cr Ga P, ×4, 9.98, +10.8
Cr P Cr Ga Ga Ga Cr P Ga P Cr P, ×4, 10.05, +61.1
Cr P Cr Ga Ga P Ga P Cr Ga Cr P, ×4, 9.98, +4.3
Ga P Ga Cr Ga P P P Cr Cr Cr Ga, ×4, 10.03, +64.6
Cr Ga Ga P Ga P Cr P Ga Cr Cr P, ×4, 10.05, +62.9
Cr Ga P Cr Ga P Cr P Ga Cr Ga P, ×4, 9.91, +44.0
Cr Ga Ga P Cr P Ga P Cr Cr Ga P, ×4, 10.04, +60.6
Cr P Cr Cr P P Ga Ga Ga Cr Ga P, ×4, 9.92, +61.3
Ga Ga Cr Ga Cr P Cr P Cr Ga P P, ×4, 9.92, +57.0
Ga Cr Cr Ga Cr P Ga P Cr Ga P P, ×4, 9.86, +56.4
Cr Ga P Cr Cr P Ga P Cr Ga Ga P, ×4, 9.91, +36.5
Ga P Cr Cr Cr P Ga Ga P Cr Ga P, ×4, 9.92, +39.1
Cr P Ga Cr Ga P Cr P Ga Ga P Cr, ×4, 9.86, +52.1
Ga P Cr Cr Ga P Cr P Ga Cr P Ga, ×4, 9.91, +41.8
Ga Cr Cr Ga Cr P Cr P P Ga Ga P, ×4, 9.84, +61.3
Cr P P Ga Ga Ga Cr P Cr Cr Ga P, ×4, 9.90, +46.5
Cr P Cr Cr P Ga Ga P Ga Cr Ga P, ×4, 9.91, +40.6
Ga Ga P Cr Cr P Cr P Cr Ga Ga P, ×4, 9.91, +36.5
Cr P Ga Ga Cr P Cr P Ga Cr Ga P, ×4, 9.98, +10.7
Cr Ga Cr Ga Cr P Ga P Ga Cr P P, ×4, 9.92, +62.3
Ga Cr Ga Cr Ga P Ga P P Cr Cr P, ×4, 9.84, +61.2
Ga P Cr Ga Cr P Ga Cr Cr Ga P P, ×4, 9.92, +41.2
Cr P P Cr Ga P Ga Cr Cr Ga Ga P, ×4, 9.84, +63.2
Ga P Cr Cr P P Cr P Ga Ga Ga Cr, ×4, 9.85, +59.9
Ga Ga Ga P Cr P Cr P Cr Cr Ga P, ×4, 10.04, +60.6
Cr P Cr Cr Cr P Ga P P Ga Ga Ga, ×4, 9.91, +44.4
Ga P Cr Ga P P Cr Ga Cr Ga Cr P, ×4, 9.92, +56.7
Ga P Ga Cr Cr P Ga P P Cr Ga Cr, ×4, 9.86, +49.0
Ga P Cr Ga Ga P Cr P Cr Ga Cr P, ×4, 9.98, +4.3
P P Cr Cr Ga P Ga Ga Cr Cr Ga P, ×4, 10.04, +65.4
Cr Ga Cr Cr Ga P Ga P P Cr Ga P, ×4, 9.91, +64.6
P P Cr Ga Cr P Ga P Cr Ga Cr Ga, ×4, 10.00, +64.5
Cr P P Ga Ga P Ga Cr Cr Cr Ga P, ×4, 9.84, +61.8
P Ga Cr Cr Ga P Ga P Cr Ga Cr P, ×4, 10.03, +66.1
Ga P Cr Ga Cr P Ga P Cr Ga Cr P, P-1, ×1, 9.98, 0.0
Ga P Cr Cr Ga P Cr Cr Ga Ga P P, ×4, 9.84, +49.4
Ga P Cr Cr Ga Cr Cr P P Ga Ga P, ×4, 9.86, +63.6
Cr P Cr Ga Cr P Ga Ga Ga Cr P P, ×4, 9.91, +43.3
Cr Cr Ga Ga P P Cr P Ga Ga Cr P, ×4, 9.85, +48.3
Cr P P Cr Ga Ga Cr P Ga Cr Ga P, ×4, 9.90, +49.0
Ga P Cr Cr Ga P Cr P Cr Ga Ga P, ×4, 9.98, +7.8
Ga P Ga Cr Ga P Cr Ga P Cr Cr P, ×4, 9.91, +40.2
Cr Ga Cr Ga Ga P Ga P P Cr Cr P, ×4, 9.91, +60.0
Cr P Cr P Cr P Ga Ga Ga Cr Ga P, ×4, 10.05, +61.4
Cr P Ga Ga Cr Ga Ga P Cr Cr P P, ×4, 9.91, +58.6
Ga P Cr Ga P Cr Ga P Cr Ga Cr P, ×4, 9.88, +41.2
P P Cr Cr Cr Ga Ga P Cr Ga Ga P, ×4, 10.01, +63.2
Cr P Cr Cr Ga Cr Ga P Ga Ga P P, ×4, 9.84, +62.8
Ga P Ga Ga Cr P Cr P Cr Ga Cr P, ×4, 9.98, +4.3
Ga P Ga Cr Cr Cr Ga P Cr Ga P P, ×4, 9.84, +58.1
Ga P Cr Ga Cr P Ga Ga Cr P Cr P, ×4, 9.99, +62.0
Ga P Ga Cr Cr P Cr P Cr Ga Ga P, P-1, ×2, 9.98, +6.9
Cr P Ga Ga Ga P Cr P P Cr Ga Cr, ×4, 9.84, +51.4
Cr P Cr Ga Cr P Ga P Ga Cr Ga P, ×4, 9.98, +7.8
Ga P Cr Ga P P Cr Cr Ga Cr Ga P, ×4, 9.86, +61.6
Ga P Cr Ga Cr P Cr Ga P Ga Cr P, ×4, 9.92, +34.4
Cr P Ga Cr Ga P Ga P Cr Ga P Cr, ×4, 9.87, +48.5
Cr P Ga Cr Ga P Cr P Cr Ga P Ga, ×4, 9.91, +40.5
Ga P Ga Cr Ga P Ga P Cr Cr Cr P, ×4, 9.98, +8.7
Ga P Cr Ga P P Cr Cr Cr Ga Ga P, ×4, 9.87, +59.4
Ga P Cr Ga Ga P Cr P P Cr Cr Ga, ×4, 9.90, +43.1
Ga Cr Cr Ga Ga P Ga P Cr Cr P P, ×4, 9.87, +60.9
Cr P Cr Ga Ga P Cr P Cr Ga Ga P, ×2, 9.98, +8.7

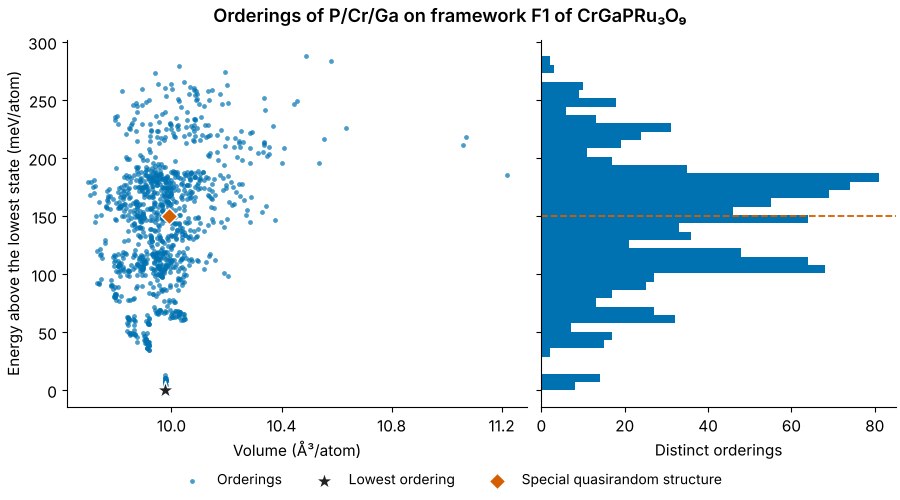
A sample of 1,061 orderings of P/Cr/Ga in the 60-atom cell of framework F1, weighted towards low energies, lies from 0.0 to +287.6 meV/atom once relaxed. The special quasirandom structure lies at +149.7.
